# The vibrations of Ba3Sr2PbSe6O18

The nominal charges in Ba3Sr2PbSe6O18 are Ba +2, Sr +2, Pb +2, Se +4 and O -2. These are the harmonic vibrations of its low states, in a learned interatomic potential.

## S1, at 0.0 meV/atom

Harmonic phonons, in a supercell of 60 atoms: the mean frequency is 9.52 THz and the highest 25.09 THz.
This small supercell only interpolates most wave vectors, so imaginary modes in it are weak evidence of instability. They came out at q = (0.5, 0, 0.5), 1.55i THz (its cell is too large to follow); q = (0.5, 0.5, 0.5), 1.33i THz (its cell is too large to follow); q = (0.5, 0.5, 0), 1.16i THz (its cell is too large to follow); q = (0, 0.5, 0.5), 0.90i THz (its cell is too large to follow).
On the mesh, 0.8% of the modes came out below 0.3i THz. Imaginary modes count as real in what follows.
The zero-point energy is 59.1 meV/atom. The vibrational free energy is 15.4 meV/atom at 300 K and -239.9 at 900 K, with entropies of 3.24 and 6.20 k per atom.

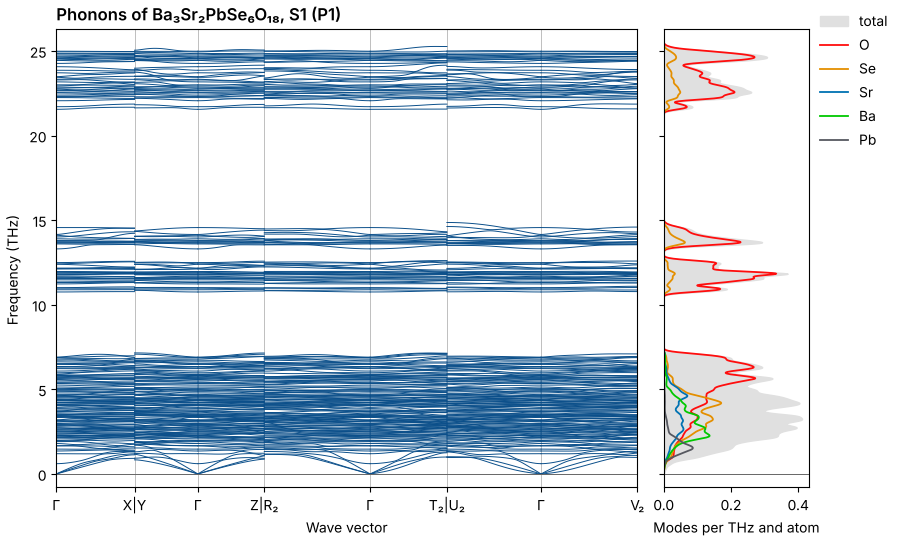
The phonon dispersion of S1, the lowest state, and its density of states by element, from finite displacements in a supercell of 480 atoms in the learned potential, with no splitting of longitudinal and transverse optical modes at Γ. No branch is imaginary. The search's smaller supercell had given 1.55i THz at q = (0.5, 0, 0.5), which this one doesn't bear out. The top tenth of the frequency range, which ends near 25.3 THz, is 85% O by kinetic energy, and the lowest 15% of the modes are 28% Ba, 22% Se, 19% Pb and 18% O.

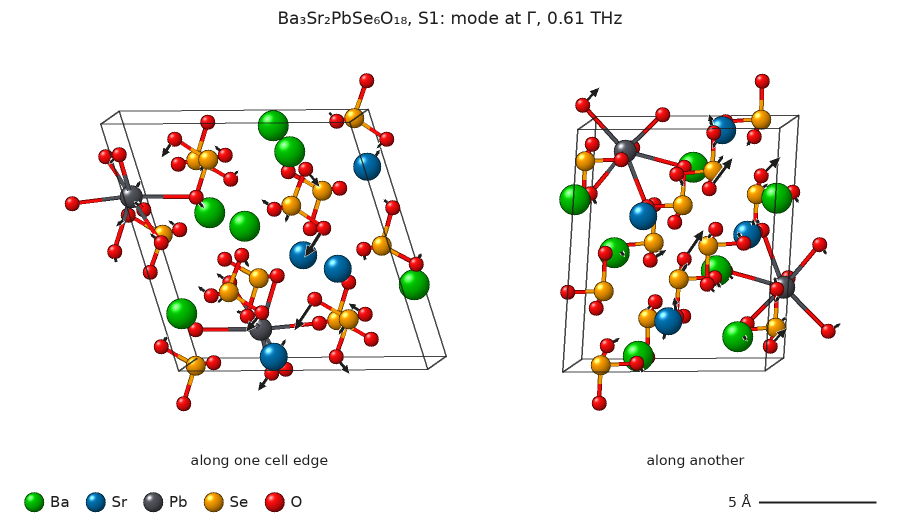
The lowest optical mode at Γ, in S1: 0.61 THz (20 cm⁻¹). By kinetic energy it is 56% O, 20% Se, 12% Pb and 10% Sr. The arrows give the atoms' displacements, much enlarged and seen along two edges of the cell. Those under 15% of the largest are left out.

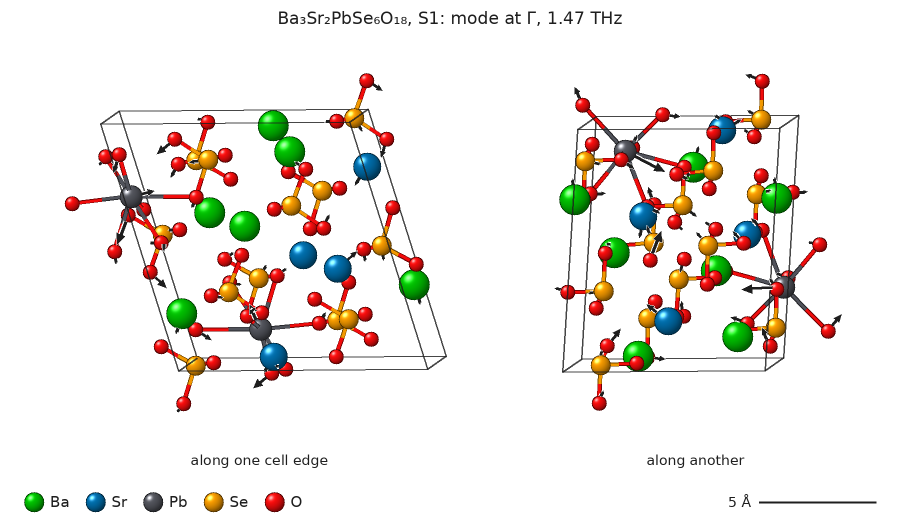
The mode at Γ in which Pb carries most of the motion, in S1: 1.47 THz (49 cm⁻¹). By kinetic energy it is 76% Pb. The arrows give the atoms' displacements, much enlarged and seen along two edges of the cell. Those under 15% of the largest are left out.

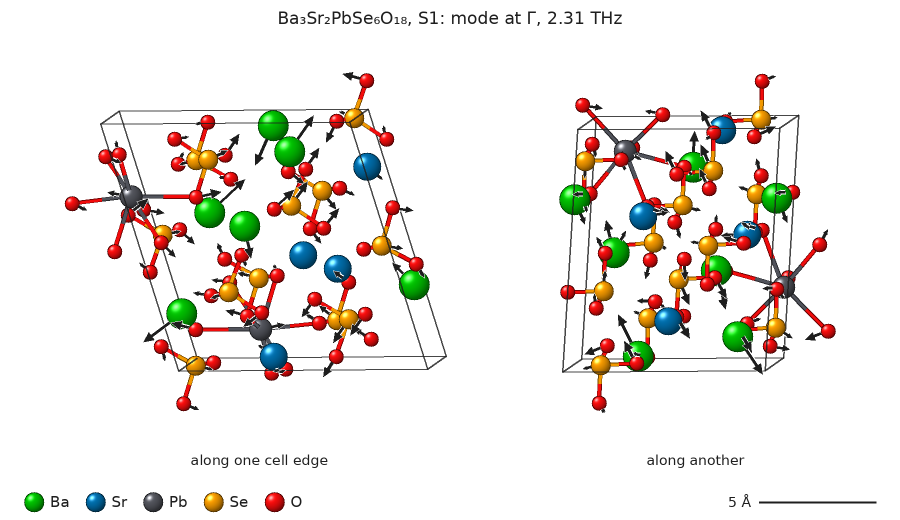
The mode at Γ in which Ba carries most of the motion, in S1: 2.31 THz (77 cm⁻¹). By kinetic energy it is 59% Ba, 17% Se and 12% O. The arrows give the atoms' displacements, much enlarged and seen along two edges of the cell. Those under 15% of the largest are left out.

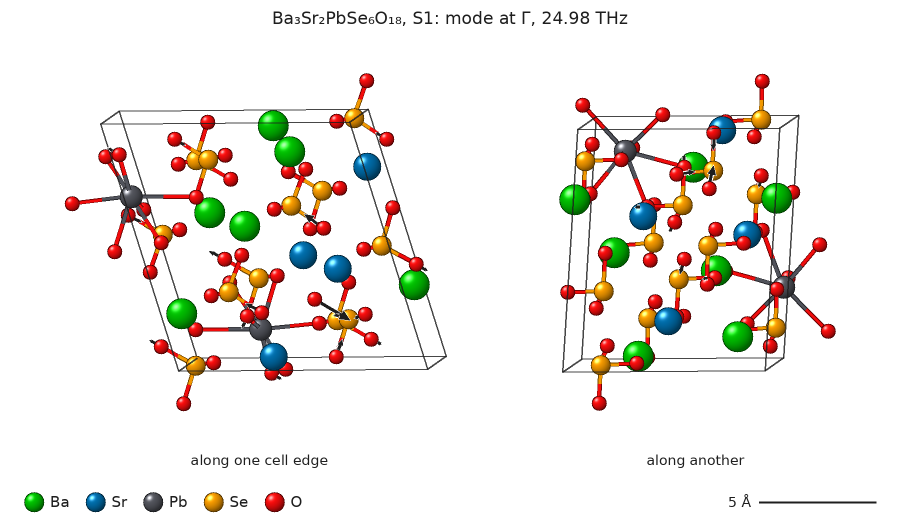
The highest mode at Γ, in S1: 24.98 THz (833 cm⁻¹). By kinetic energy it is 87% O and 13% Se. The arrows give the atoms' displacements, much enlarged and seen along two edges of the cell. Those under 15% of the largest are left out.
